# Band edges against the vacuum: Cd5Bi6PbO18F6, polymorph F1

The nominal charges in Cd5Bi6PbO18F6 are Cd +2, Bi +5, Pb +2, O -2 and F -1.

## Set-up

The slabs are cut from F1-1, the ordering of polymorph F1 that stands for the most weight at 300 K, 60%. Some spins start up and the others down, as in the lowest order that fits the crystal's cell. No other order or filling of the orbitals was tried in the slabs. No U is applied. The slabs are those of the surface energies, with the same indices.

A crystal's levels have no zero of their own, so a slab ties them to the vacuum. A thin slab's own levels are moved by its faces and by confinement, so the crystal's edges are carried into it instead, by the potential at the cores of the atoms in its middle. The ionisation energy runs from the valence top to the vacuum, and the electron affinity from the conduction bottom. Both depend on the face, through its dipole.

## The crystal

In r²SCAN+rVV10 on a 4×3×2 mesh, VASP printed the potential at each atom's core, and the levels at the k-points of the two edges:

```
 average (electrostatic) potential at core
       1-121.0574       2-120.5923       3-121.0032       4-120.8561       5-120.3566
       6-120.9177       7-120.7270       8-124.9564       9-121.1158      10-124.7215
      11-120.3897      12-124.9602      13-120.8402      14-120.8668      15-120.3933
      16-120.5588      17-120.6744      18-124.7268      19-118.5587      20-118.5297
      21-118.2972      22-118.3350      23-118.6418      24-118.9735      25 -72.7765
      26 -72.9448      27 -72.8767      28 -72.5764      29 -72.6006      30 -57.7867
      31 -63.6728      32 -63.7138      33 -63.5966      34 -63.6983      35 -63.9039
      36 -63.6555

 spin component 2
 k-point     8 :       0.0000    0.0000    0.5000
  band No.  band energies     occupation 
    162       1.5215      1.00000
    163       1.5987      1.00000
    164       1.8194      1.00000
    165       3.5791      0.00000
    166       3.6454      0.00000
    167       4.1463      0.00000

 spin component 2
 k-point    11 :       0.0000    0.3333    0.5000
  band No.  band energies     occupation 
    162       1.5221      1.00000
    163       1.5899      1.00000
    164       1.7764      1.00000
    165       3.5703      0.00000
    166       3.6381      0.00000
    167       4.0000      0.00000
```

The highest filled level is 1.819 eV and the lowest empty one 3.570, on the crystal's own zero. The band structure of this state, which has more k-points and is given with its DFT results, found its top 0.000 eV above the mesh's, so at 1.819 eV, and a gap of 1.704.

## The (010) face

The slab has 72 atoms in 2 repeats of the crystal, and as cut is 16.1 Å thick. No thicker one was run in DFT.

This is VASP's electrostatic energy of an electron, averaged over planes, on the slab's own zero. Each pair is a height above the slab's middle in Å and the energy in eV.

```
−14.77 4.792; −14.27 4.792; −13.77 4.792; −13.27 4.792; −12.77 4.792; −12.27 4.792; −11.77 4.792; −11.27 4.791; −10.77 4.791; −10.27 4.789; −9.77 4.780; −9.27 4.735; −8.77 4.511; −8.27 3.377; −7.77 −0.168; −7.27 −1.823; −6.77 −1.959; −6.27 −0.556; −5.77 −2.268; −5.27 −5.766; −4.77 −3.066; −4.27 −1.717; −3.77 −6.846; −3.27 −7.663; −2.77 −2.896; −2.27 −3.621; −1.77 −4.195; −1.27 −3.964; −0.77 −0.579; −0.27 −1.642; 0.23 −2.303; 0.73 −3.928; 1.23 −3.059; 1.73 −0.391; 2.23 −2.796; 2.73 −6.346; 3.23 −4.951; 3.73 −3.051; 4.23 −7.705; 4.73 −8.832; 5.23 −4.504; 5.73 −5.710; 6.23 −5.834; 6.73 −4.324; 7.23 0.512; 7.73 1.499; 8.23 1.306; 8.73 1.696; 9.23 2.967; 9.73 3.167; 10.23 3.196; 10.73 3.200; 11.23 3.201; 11.73 3.202; 12.23 3.202; 12.73 3.203; 13.23 3.203; 13.73 3.204; 14.23 3.204; 14.73 3.204
```

The vacuum level, read 1.5 Å from the cell's edge, is 4.792 eV below the slab and 3.204 above it. It changes by 0.001 eV over the next 0.7 Å inward.

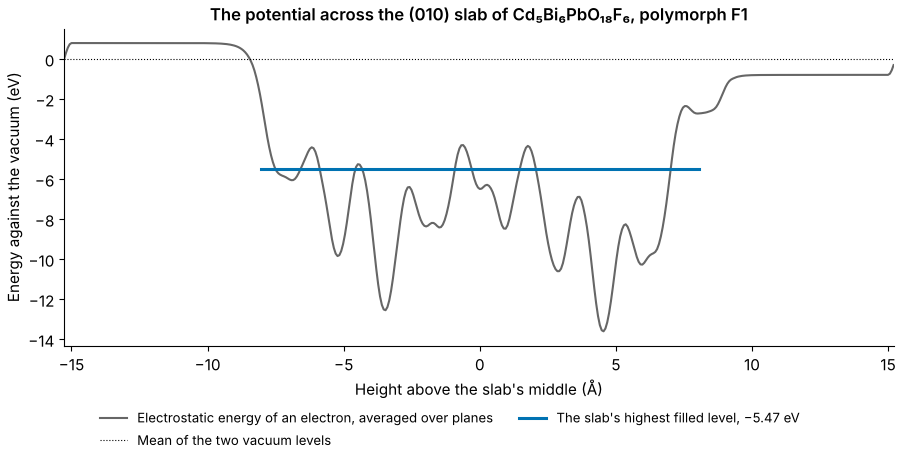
The potential across the (010) slab in r²SCAN+rVV10, with the slab's own highest filled level. The step at the cell's edge is the dipole correction.

VASP printed the potential at each atom's core, and the levels at the k-points of the slab's highest filled one and its lowest empty one:

```
 average (electrostatic) potential at core
       1-123.0391       2-127.5275       3-123.6921       4-127.5626       5-123.9094
       6-123.4388       7-124.2784       8-124.1584       9-124.2061      10-123.5006
      11-124.2097      12-123.9936      13-123.9220      14-123.9377      15-124.4438
      16-124.1072      17-128.5876      18-124.3386      19-128.5916      20-128.6241
      21-124.6810      22-128.6145      23-125.2519      24-124.7721      25-124.6542
      26-125.4029      27-125.7796      28-124.5897      29-125.1940      30-125.0676
      31-124.7756      32-125.2212      33-125.2183      34-124.7415      35-129.6816
      36-129.6729      37-120.9995      38-121.6868      39-121.7081      40-121.7609
      41-122.1676      42-121.5610      43-122.1545      44-122.6095      45-122.6990
      46-122.7147      47-123.2802      48-122.4285      49 -75.9372      50 -75.8677
      51 -75.9707      52 -75.8669      53 -75.9670      54 -76.9799      55 -77.0569
      56 -76.8418      57 -76.9156      58 -77.0980      59 -61.2941      60 -62.1160
      61 -66.7710      62 -66.6406      63 -66.9587      64 -66.8158      65 -67.0463
      66 -67.0953      67 -67.5102      68 -67.5420      69 -68.2784      70 -68.0430
      71 -67.9941      72 -68.2491

 spin component 2
 k-point     1 :       0.0000    0.0000    0.0000
  band No.  band energies     occupation 
    326      -1.6113      1.00000
    327      -1.5333      1.00000
    328      -1.4723      1.00000
    329      -0.9871      0.00000
    330      -0.9605      0.00000
    331      -0.2856      0.00000

 spin component 2
 k-point     3 :       0.0000    0.5000    0.0000
  band No.  band energies     occupation 
    326      -1.5470      1.00000
    327      -1.5262      1.00000
    328      -1.4766      1.00000
    329      -0.9875      0.00000
    330      -0.9595      0.00000
    331      -0.2892      0.00000
```

The potential at each atom's core, in eV, is compared with that at the same site of the crystal. The atoms marked as inner give the shift between the two zeros, and the others show how far the face's influence reaches.

| Atom | Height (Å) | In the slab | In the crystal | Shift | Inner |
| --- | --- | --- | --- | --- | --- |
| O 2 | −7.74 | −127.528 | −124.727 | −2.801 |  |
| O 1 | −7.48 | −123.039 | −120.592 | −2.447 |  |
| Bi 62 | −7.40 | −66.641 | −63.597 | −3.044 |  |
| F 37 | −7.09 | −120.999 | −118.335 | −2.665 |  |
| Bi 61 | −6.98 | −66.771 | −63.673 | −3.098 |  |
| O 3 | −6.78 | −123.692 | −120.727 | −2.965 |  |
| O 4 | −6.54 | −127.563 | −124.722 | −2.841 |  |
| F 38 | −6.17 | −121.687 | −118.642 | −3.045 |  |
| F 39 | −5.65 | −121.708 | −118.530 | −3.178 |  |
| O 5 | −5.54 | −123.909 | −120.840 | −3.069 |  |
| Cd 50 | −5.46 | −75.868 | −72.776 | −3.091 |  |
| Cd 49 | −5.33 | −75.937 | −72.877 | −3.061 |  |
| F 40 | −5.16 | −121.761 | −118.559 | −3.202 |  |
| O 6 | −5.08 | −123.439 | −120.559 | −2.880 |  |
| O 7 | −5.05 | −124.278 | −120.393 | −3.885 |  |
| Cd 51 | −4.94 | −75.971 | −72.576 | −3.394 |  |
| Bi 63 | −3.84 | −66.959 | −63.904 | −3.055 |  |
| O 8 | −3.73 | −124.158 | −121.116 | −3.043 |  |
| Cd 52 | −3.72 | −75.867 | −72.601 | −3.266 |  |
| O 9 | −3.59 | −124.206 | −120.918 | −3.288 |  |
| Cd 53 | −3.58 | −75.967 | −72.945 | −3.022 |  |
| O 10 | −3.46 | −123.501 | −120.357 | −3.144 |  |
| O 11 | −3.37 | −124.210 | −120.867 | −3.343 |  |
| Pb 59 | −3.11 | −61.294 | −57.787 | −3.507 |  |
| O 12 | −3.09 | −123.994 | −121.057 | −2.936 |  |
| O 13 | −2.95 | −123.922 | −120.390 | −3.532 |  |
| F 41 | −2.23 | −122.168 | −118.974 | −3.194 | yes |
| O 14 | −2.17 | −123.938 | −120.856 | −3.082 | yes |
| Bi 64 | −1.92 | −66.816 | −63.698 | −3.117 | yes |
| O 15 | −1.73 | −124.444 | −121.003 | −3.441 | yes |
| Bi 65 | −1.58 | −67.046 | −63.656 | −3.391 | yes |
| Bi 66 | −1.33 | −67.095 | −63.714 | −3.381 | yes |
| F 42 | −1.28 | −121.561 | −118.297 | −3.264 | yes |
| O 16 | −1.21 | −124.107 | −120.674 | −3.433 | yes |
| O 17 | −0.35 | −128.588 | −124.956 | −3.631 | yes |
| O 18 | −0.07 | −124.339 | −120.592 | −3.746 | yes |
| O 19 | 0.07 | −128.592 | −124.960 | −3.631 | yes |
| Bi 67 | 0.71 | −67.510 | −63.673 | −3.837 | yes |
| O 20 | 0.74 | −128.624 | −124.727 | −3.897 | yes |
| Bi 68 | 0.77 | −67.542 | −63.597 | −3.945 | yes |
| F 43 | 0.79 | −122.154 | −118.335 | −3.820 | yes |
| F 44 | 1.10 | −122.609 | −118.642 | −3.968 | yes |
| O 21 | 1.16 | −124.681 | −120.727 | −3.954 | yes |
| O 22 | 1.70 | −128.614 | −124.722 | −3.893 | yes |
| O 23 | 2.32 | −125.252 | −120.840 | −4.412 | yes |
| F 45 | 2.32 | −122.699 | −118.530 | −4.169 | yes |
| Cd 54 | 2.68 | −76.980 | −72.877 | −4.103 | yes |
| F 46 | 2.82 | −122.715 | −118.559 | −4.156 | yes |
| Cd 55 | 2.83 | −77.057 | −72.776 | −4.280 |  |
| O 24 | 2.84 | −124.772 | −120.559 | −4.213 | yes |
| Cd 56 | 2.99 | −76.842 | −72.576 | −4.265 |  |
| O 25 | 3.14 | −124.654 | −120.393 | −4.261 |  |
| Bi 69 | 4.11 | −68.278 | −63.904 | −4.375 |  |
| O 26 | 4.21 | −125.403 | −121.116 | −4.287 |  |
| Cd 57 | 4.26 | −76.916 | −72.601 | −4.315 |  |
| Cd 58 | 4.50 | −77.098 | −72.945 | −4.153 |  |
| O 27 | 4.53 | −125.780 | −120.918 | −4.862 |  |
| O 29 | 4.53 | −125.194 | −120.867 | −4.327 |  |
| O 28 | 4.57 | −124.590 | −120.357 | −4.233 |  |
| O 30 | 4.87 | −125.068 | −121.057 | −4.010 |  |
| Pb 60 | 4.96 | −62.116 | −57.787 | −4.329 |  |
| O 31 | 5.10 | −124.776 | −120.390 | −4.386 |  |
| F 47 | 5.75 | −123.280 | −118.974 | −4.307 |  |
| O 32 | 5.82 | −125.221 | −120.856 | −4.365 |  |
| Bi 70 | 6.09 | −68.043 | −63.698 | −4.345 |  |
| O 33 | 6.19 | −125.218 | −121.003 | −4.215 |  |
| Bi 71 | 6.36 | −67.994 | −63.656 | −4.339 |  |
| Bi 72 | 6.39 | −68.249 | −63.714 | −4.535 |  |
| F 48 | 6.62 | −122.428 | −118.297 | −4.131 |  |
| O 34 | 6.71 | −124.742 | −120.674 | −4.067 |  |
| O 35 | 7.97 | −129.682 | −124.956 | −4.725 |  |
| O 36 | 8.60 | −129.673 | −124.960 | −4.713 |  |

The 23 inner atoms' mean shift is −3.725 eV, with a scatter of 0.100 about a slope that, if it went on, would drop 1.72 eV from the middle to a side.

No band edges are taken from this face, since its two sides differ, and its middle holds a field of about 0.2 V/Å, in a slab 16 Å thick. Its own highest filled level lies 6.26 and 4.68 eV under the vacuum below and above.

## Limits

The faces are clean and in vacuum. Water, adsorbates or another termination add dipoles, which would move these levels. Spin–orbit coupling is left out, and would move an edge that lies on a heavy element. (010) gives no band edges, since its two sides differ, and its middle holds a field of about 0.2 V/Å, in a slab 16 Å thick.
